# Isotope shifts of the vibrations: RbMgAuBr4, polymorph S3

The nominal charges in RbMgAuBr4 are Rb +1, Mg +2, Au +1 and Br -1.

The modes are from r²SCAN+rVV10, in our DFT code.

Changing an isotope changes the masses and leaves the force constants alone, so the shifts show which atoms each line belongs to. The dynamical matrix was built again from the force constants that were calculated for the vibrations at Γ, with each of the elements below in turn given another mass, and modes were paired by the overlap of their eigenvectors. A star marks a pair whose squared overlap is under 0.7, where the new mass mixes neighbouring modes and the shift means little. The masses are physical constants.

| Element | Usual mass (amu) | Substituted mass (amu) |
| --- | --- | --- |
| Mg | 24.305 | 25.983 |
| Br | 79.904 | 80.916 |
| Rb | 85.468 | 86.909 |

| cm⁻¹ | Symmetry | Mg's share (%), and shift with ²⁶Mg (cm⁻¹) | Br's share (%), and shift with ⁸¹Br (cm⁻¹) | Rb's share (%), and shift with ⁸⁷Rb (cm⁻¹) |
| --- | --- | --- | --- | --- |
| 23.9 | A | 3, -0.03 | 64, -0.10 | 5, -0.01 |
| 26.8 | A | 1, -0.01 | 48, -0.08 | 10, -0.02 |
| 29.7 | A | 1, -0.01 | 33, -0.06 | 9, -0.02 |
| 30.1 | A | 2, -0.02 | 47, -0.09 | 13, -0.03 |
| 34.0 | A | 0, -0.01 | 32, -0.07 | 11, -0.03 |
| 35.5 | A | 0, 0.00 | 25, -0.06 | 22, -0.07 |
| 37.5 | A | 1, -0.01 | 47, -0.11 | 24, -0.08 |
| 39.5 | A | 2, -0.02 | 33, -0.08 | 16, -0.05 |
| 40.7 | A | 0, -0.01 | 30, -0.08 | 53, -0.18 |
| 41.8 | A | 2, -0.03 | 53, -0.14 | 31, -0.11 |
| 44.1 | A | 1, -0.01 | 28, -0.08 | 23, -0.08 |
| 47.1 | A | 1, -0.01 | 61, -0.18 | 24, -0.10 |
| 48.7 | A | 3, -0.05 | 46, -0.14 | 17, -0.07 |
| 49.9 | A | 1, -0.02 | 42, -0.13 | 33, -0.14 |
| 50.5 | A | 2, -0.04 | 44, -0.14 | 36, -0.15 |
| 53.4 | A | 1, -0.02 | 59, -0.20 | 24, -0.11 |
| 54.5 | A | 1, -0.02 | 42, -0.15 | 36, -0.17 |
| 56.1 | A | 2, -0.04 | 37, -0.13 | 30, -0.14 |
| 57.1 | A | 3, -0.05 | 44, -0.16 | 35, -0.17 |
| 57.7 | A | 2, -0.04 | 35, -0.12 | 49, -0.23 |
| 59.0 | A | 2, -0.04 | 55, -0.20 | 22, -0.11 |
| 61.8 | A | 2, -0.04 | 62, -0.24 | 19, -0.10 |
| 62.3 | A | 1, -0.02 | 70, -0.27 | 22, -0.11 |
| 64.2 | A | 1, -0.02 | 51, -0.21 | 21, -0.11 |
| 65.4 | A | 2, -0.05 | 56, -0.23 | 24, -0.13 |
| 66.5 | A | 1, -0.03 | 45, -0.19 | 38, -0.21 |
| 68.6 | A | 0, -0.01 | 42, -0.18 | 27, -0.15 |
| 70.2 | A | 5, -0.12 | 59, -0.26 | 23, -0.14 |
| 71.8 | A | 1, -0.04 | 76, -0.34 | 19, -0.11 |
| 73.0 | A | 1, -0.02 | 66, -0.30 | 30, -0.18 |
| 75.8 | A | 2, -0.04 | 63, -0.30 | 31, -0.20 |
| 76.9 | A | 2, -0.06 | 79, -0.38 | 11, -0.07 |
| 78.1 | A | 2, -0.05 | 69, -0.34 | 19, -0.12 |
| 79.8 | A | 4, -0.12 | 66, -0.33 | 23, -0.15 |
| 82.5 | A | 1, -0.04 | 68, -0.35 | 24, -0.17 |
| 83.7 | A | 3, -0.11 | 72, -0.38 | 21, -0.15 |
| 85.4 | A | 18, -0.52 | 73, -0.39 | 6, -0.05 |
| 86.5 | A | 3, -0.08 | 68, -0.37 | 25, -0.18 |
| 88.6 | A | 3, -0.09 | 67, -0.39 | 27, -0.25 |
| 88.9 | A | 2, -0.07 | 61, -0.32 | 36, -0.22 |
| 91.4 | A | 3, -0.09 | 73, -0.42 | 22, -0.17 |
| 93.9 | A | 5, -0.18 | 52, -0.31 | 38, -0.30 |
| 94.8 | A | 2, -0.07 | 61, -0.37 | 18, -0.14 |
| 96.0 | A | 4, -0.16 | 58, -0.40 | 7, -0.05 |
| 96.4 | A | 3, -0.09 | 53, -0.26 | 16, -0.12 |
| 100.6 | A | 5, -0.17 | 80, -0.51 | 10, -0.09 |
| 101.8 | A | 6, -0.24 | 72, -0.46 | 14, -0.12 |
| 103.1 | A | 5, -0.18 | 71, -0.45 | 12, -0.10 |
| 104.6 | A | 10, -0.36 | 83, -0.55 | 6, -0.05 |
| 104.9 | A | 6, -0.21 | 90, -0.59 | 3, -0.03 |
| 106.8 | A | 16, -0.59 | 80, -0.53 | 4, -0.03 |
| 109.7 | A | 6, -0.22 | 81, -0.56 | 12, -0.11 |
| 113.3 | A | 3, -0.10 | 95, -0.68 | 1, -0.01 |
| 115.0 | A | 2, -0.10 | 95, -0.68 | 2, -0.02 |
| 118.6 | A | 14, -0.64 | 85, -0.63 | 0, 0.00 |
| 120.5 | A | 8, -0.27 | 85, -0.64 | 7, -0.07 |
| 124.9 | A | 14, -0.62 | 81, -0.64 | 4, -0.04 |
| 139.4 | A | 5, -0.26 | 89, -0.78 | 5, -0.06 |
| 140.4 | A | 4, -0.22 | 94, -0.83 | 2, -0.02 |
| 147.2 | A | 1, -0.07 | 96, -0.89 | 2, -0.02 |
| 154.1 | A | 7, -0.42 | 91, -0.88 | 2, -0.03 |
| 161.8 | A | 58, -3.10 | 42, -0.42 | 0, 0.00 |
| 164.2 | A | 45, -2.24 | 55, -0.56 | 0, 0.00 |
| 169.1 | A | 2, -0.09 | 91, -0.97 | 0, 0.00 |
| 185.6 | A | 0, -0.04 | 99, -1.15 | 0, 0.00 |
| 191.9 | A | 1, 0.01 | 98, -1.18 | 0, 0.00 |
| 195.3 | A | 35, -3.87* | 64, -0.87 | 0, 0.00 |
| 197.6 | A | 40, -1.03* | 59, -0.65 | 0, 0.00 |
| 208.3 | A | 84, -5.69 | 16, -0.20 | 0, 0.00 |
| 219.5 | A | 81, -5.87 | 18, -0.25 | 0, 0.00 |
| 221.8 | A | 3, -0.13 | 61, -0.84 | 0, 0.00 |
| 230.7 | A | 1, -0.12 | 59, -0.86 | 0, 0.00 |
| 233.9 | A | 2, -0.13* | 62, -0.91 | 0, 0.00 |
| 234.9 | A | 6, -1.57* | 56, -0.83 | 0, 0.00 |
| 242.5 | A | 84, -5.78 | 14, -0.20 | 0, 0.00 |
| 246.6 | A | 81, -6.29 | 18, -0.27 | 0, 0.00 |
| 261.5 | A | 88, -7.48 | 12, -0.20 | 0, 0.00 |
| 263.9 | A | 88, -7.57 | 12, -0.20 | 0, 0.00 |
| 270.5 | A | 92, -8.11 | 8, -0.14 | 0, 0.00 |
| 284.9 | A | 91, -8.52 | 9, -0.15 | 0, 0.00 |
| 286.8 | A | 88, -8.20 | 12, -0.21 | 0, 0.00 |

For a small change of mass, or a mode that the element dominates, and unless the mode mixes with a near one of its own symmetry, a shift is close to ω[√(1 − s(1 − m/m′)) − 1], where m and m′ are the two masses and s is the element's share of the kinetic energy. That is exact for a diatomic molecule, and for any mode to first order in the change of mass. For the mode at 285 cm⁻¹ (A) with ²⁶Mg that is 284.9 × [√(1 − 0.914 × 0.0646) − 1] = -8.53 cm⁻¹, against -8.52 from the whole matrix. The shifts are harmonic, and leave out the change of volume and the disorder of a mixture of isotopes.

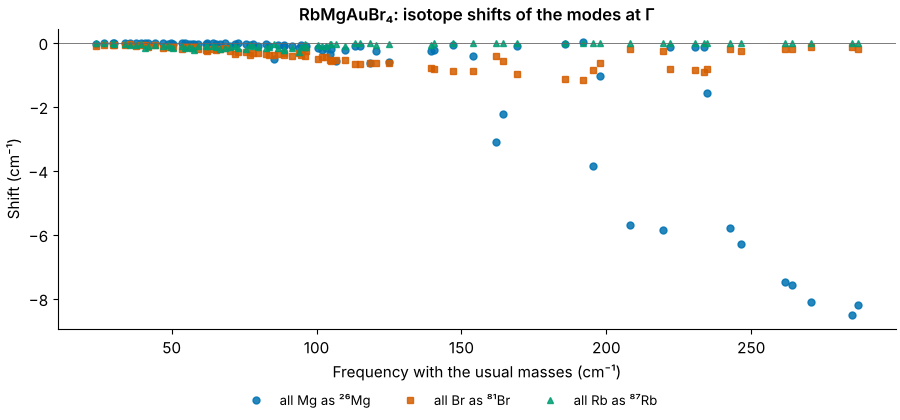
How far each real mode at Γ of polymorph S3 of RbMgAuBr4 moves when all atoms of one element are given another isotope's mass.
